# Raman spectra of a single crystal: K3RbV8Ag3AuO24, polymorph F1

The nominal charges in K3RbV8Ag3AuO24 are K +1, Rb +1, V +5, Ag +1, Au +1 and O -2.

## Ordering F1-1 (C2)

It stands for 91% of the polymorph at 300 K. Its modes are its own, so what follows isn't averaged with other orderings.

The modes are from r²SCAN+rVV10, and the response to a field from r²SCAN, in our DFT code.

A single crystal shows a mode's Raman tensor entry by entry. With the laser polarised along i and the analyser along j, a line's area goes as the square of the entry ij, summed over a degenerate mode's partners, times (ν₀ − ν)⁴ (n + 1)/ν, as in a powder. So turning the crystal sorts the lines by symmetry. The tensors are those calculated for the Raman spectrum, in the Cartesian axes of the relaxed cell, and are printed in its log.

The largest area is that of the mode at 949 cm⁻¹ (A) in the geometry xx, where the squared entry is 477.5530 Å⁴/amu. With that as 100, at 532 nm and 300 K, the areas are:

| cm⁻¹ | Symmetry | xx | yy | zz | yz | xz | xy |
| --- | --- | --- | --- | --- | --- | --- | --- |
| 30.8 | B | 0.0 | 0.0 | 0.0 | 0.2 | 0.0 | 0.9 |
| 33.1 | A | 2.7 | 6.4 | 0.1 | 0.0 | 3.2 | 0.0 |
| 39.4 | B | 0.0 | 0.0 | 0.0 | 0.3 | 0.0 | 0.1 |
| 41.0 | B | 0.0 | 0.0 | 0.0 | 0.3 | 0.0 | 0.2 |
| 46.0 | A | 0.0 | 0.4 | 0.5 | 0.0 | 0.9 | 0.0 |
| 52.4 | B | 0.0 | 0.0 | 0.0 | 0.4 | 0.0 | 0.0 |
| 55.6 | B | 0.0 | 0.0 | 0.0 | 0.1 | 0.0 | 0.5 |
| 60.7 | B | 0.0 | 0.0 | 0.0 | 0.5 | 0.0 | 1.3 |
| 62.5 | A | 0.3 | 0.3 | 0.1 | 0.0 | 1.3 | 0.0 |
| 63.5 | A | 0.0 | 1.1 | 0.7 | 0.0 | 0.5 | 0.0 |
| 68.3 | A | 0.4 | 3.1 | 1.0 | 0.0 | 0.7 | 0.0 |
| 70.3 | B | 0.0 | 0.0 | 0.0 | 2.5 | 0.0 | 0.1 |
| 72.7 | B | 0.0 | 0.0 | 0.0 | 0.0 | 0.0 | 0.4 |
| 76.1 | A | 2.9 | 3.6 | 3.5 | 0.0 | 1.6 | 0.0 |
| 77.9 | A | 4.4 | 2.5 | 2.1 | 0.0 | 1.1 | 0.0 |
| 80.5 | B | 0.0 | 0.0 | 0.0 | 0.1 | 0.0 | 2.0 |
| 80.7 | A | 0.0 | 1.8 | 0.1 | 0.0 | 0.1 | 0.0 |
| 91.0 | A | 0.0 | 5.4 | 0.1 | 0.0 | 0.1 | 0.0 |
| 91.5 | B | 0.0 | 0.0 | 0.0 | 0.0 | 0.0 | 0.3 |
| 94.2 | B | 0.0 | 0.0 | 0.0 | 0.0 | 0.0 | 0.0 |
| 101.9 | A | 0.0 | 0.2 | 0.0 | 0.0 | 0.0 | 0.0 |
| 105.4 | B | 0.0 | 0.0 | 0.0 | 0.3 | 0.0 | 0.9 |
| 114.0 | B | 0.0 | 0.0 | 0.0 | 0.0 | 0.0 | 0.4 |
| 115.4 | B | 0.0 | 0.0 | 0.0 | 0.3 | 0.0 | 0.6 |
| 116.9 | A | 1.2 | 1.5 | 0.4 | 0.0 | 3.0 | 0.0 |
| 121.4 | A | 2.4 | 6.1 | 0.7 | 0.0 | 0.2 | 0.0 |
| 127.7 | B | 0.0 | 0.0 | 0.0 | 0.0 | 0.0 | 0.2 |
| 132.9 | A | 0.3 | 0.0 | 0.1 | 0.0 | 0.0 | 0.0 |
| 132.9 | B | 0.0 | 0.0 | 0.0 | 0.1 | 0.0 | 0.6 |
| 141.1 | B | 0.0 | 0.0 | 0.0 | 0.5 | 0.0 | 0.5 |
| 142.8 | A | 1.0 | 6.5 | 2.2 | 0.0 | 3.3 | 0.0 |
| 147.8 | A | 0.4 | 0.8 | 0.5 | 0.0 | 0.0 | 0.0 |
| 149.3 | B | 0.0 | 0.0 | 0.0 | 0.0 | 0.0 | 0.6 |
| 156.5 | B | 0.0 | 0.0 | 0.0 | 0.5 | 0.0 | 2.6 |
| 160.9 | A | 0.0 | 0.3 | 1.5 | 0.0 | 1.4 | 0.0 |
| 165.2 | A | 0.2 | 2.7 | 1.4 | 0.0 | 0.2 | 0.0 |
| 166.3 | B | 0.0 | 0.0 | 0.0 | 0.1 | 0.0 | 1.3 |
| 168.4 | A | 0.4 | 0.5 | 2.8 | 0.0 | 0.6 | 0.0 |
| 171.4 | B | 0.0 | 0.0 | 0.0 | 2.5 | 0.0 | 3.7 |
| 173.0 | B | 0.0 | 0.0 | 0.0 | 0.1 | 0.0 | 0.8 |
| 174.4 | A | 0.5 | 0.1 | 1.1 | 0.0 | 1.2 | 0.0 |
| 181.8 | A | 1.8 | 0.5 | 0.7 | 0.0 | 0.4 | 0.0 |
| 191.6 | B | 0.0 | 0.0 | 0.0 | 0.0 | 0.0 | 0.1 |
| 193.7 | B | 0.0 | 0.0 | 0.0 | 0.0 | 0.0 | 2.1 |
| 193.9 | A | 0.8 | 0.7 | 0.3 | 0.0 | 0.3 | 0.0 |
| 197.4 | B | 0.0 | 0.0 | 0.0 | 0.0 | 0.0 | 0.2 |
| 197.7 | A | 0.2 | 0.8 | 0.0 | 0.0 | 0.0 | 0.0 |
| 207.6 | A | 0.0 | 1.7 | 0.3 | 0.0 | 0.2 | 0.0 |
| 210.8 | A | 0.9 | 0.1 | 0.1 | 0.0 | 0.7 | 0.0 |
| 214.1 | B | 0.0 | 0.0 | 0.0 | 0.0 | 0.0 | 0.4 |
| 215.6 | B | 0.0 | 0.0 | 0.0 | 0.4 | 0.0 | 0.1 |
| 218.4 | A | 0.4 | 0.0 | 0.0 | 0.0 | 0.0 | 0.0 |
| 225.6 | A | 0.5 | 0.1 | 0.0 | 0.0 | 2.1 | 0.0 |
| 226.9 | B | 0.0 | 0.0 | 0.0 | 1.6 | 0.0 | 4.5 |
| 230.1 | B | 0.0 | 0.0 | 0.0 | 2.0 | 0.0 | 2.6 |
| 230.7 | A | 0.9 | 0.2 | 15.0 | 0.0 | 26.8 | 0.0 |
| 235.3 | B | 0.0 | 0.0 | 0.0 | 1.6 | 0.0 | 0.8 |
| 239.3 | B | 0.0 | 0.0 | 0.0 | 0.1 | 0.0 | 7.4 |
| 241.4 | A | 0.2 | 8.0 | 0.4 | 0.0 | 2.0 | 0.0 |
| 250.8 | A | 0.8 | 2.6 | 0.3 | 0.0 | 0.5 | 0.0 |
| 255.4 | B | 0.0 | 0.0 | 0.0 | 0.7 | 0.0 | 0.1 |
| 272.7 | A | 0.1 | 1.5 | 0.6 | 0.0 | 0.6 | 0.0 |
| 274.3 | B | 0.0 | 0.0 | 0.0 | 0.0 | 0.0 | 0.2 |
| 282.6 | B | 0.0 | 0.0 | 0.0 | 0.1 | 0.0 | 1.2 |
| 286.9 | A | 0.6 | 0.4 | 0.0 | 0.0 | 0.2 | 0.0 |
| 288.4 | B | 0.0 | 0.0 | 0.0 | 0.1 | 0.0 | 0.3 |
| 301.3 | A | 0.3 | 3.6 | 1.1 | 0.0 | 0.0 | 0.0 |
| 310.9 | B | 0.0 | 0.0 | 0.0 | 0.0 | 0.0 | 0.1 |
| 321.7 | A | 0.8 | 0.2 | 0.0 | 0.0 | 0.0 | 0.0 |
| 324.2 | B | 0.0 | 0.0 | 0.0 | 0.8 | 0.0 | 0.1 |
| 330.6 | B | 0.0 | 0.0 | 0.0 | 0.1 | 0.0 | 0.1 |
| 331.9 | A | 1.4 | 0.1 | 0.3 | 0.0 | 0.3 | 0.0 |
| 339.4 | B | 0.0 | 0.0 | 0.0 | 1.5 | 0.0 | 8.8 |
| 346.4 | A | 0.1 | 1.0 | 0.7 | 0.0 | 0.1 | 0.0 |
| 350.2 | A | 1.8 | 0.1 | 0.1 | 0.0 | 0.1 | 0.0 |
| 350.9 | B | 0.0 | 0.0 | 0.0 | 0.1 | 0.0 | 0.7 |
| 353.7 | A | 0.5 | 0.0 | 0.4 | 0.0 | 0.0 | 0.0 |
| 355.6 | B | 0.0 | 0.0 | 0.0 | 0.2 | 0.0 | 0.0 |
| 361.0 | A | 0.0 | 0.1 | 0.0 | 0.0 | 0.1 | 0.0 |
| 364.8 | B | 0.0 | 0.0 | 0.0 | 0.5 | 0.0 | 6.2 |
| 373.9 | A | 40.7 | 13.7 | 9.5 | 0.0 | 0.5 | 0.0 |
| 376.4 | A | 0.3 | 0.1 | 0.0 | 0.0 | 0.1 | 0.0 |
| 378.8 | B | 0.0 | 0.0 | 0.0 | 0.0 | 0.0 | 0.3 |
| 481.9 | B | 0.0 | 0.0 | 0.0 | 0.0 | 0.0 | 2.3 |
| 498.1 | A | 3.3 | 3.6 | 1.2 | 0.0 | 0.0 | 0.0 |
| 510.9 | B | 0.0 | 0.0 | 0.0 | 0.0 | 0.0 | 0.4 |
| 519.7 | A | 0.0 | 0.0 | 0.0 | 0.0 | 0.0 | 0.0 |
| 530.3 | B | 0.0 | 0.0 | 0.0 | 0.0 | 0.0 | 0.0 |
| 533.2 | A | 16.5 | 6.2 | 3.6 | 0.0 | 0.1 | 0.0 |
| 540.7 | B | 0.0 | 0.0 | 0.0 | 0.0 | 0.0 | 0.3 |
| 540.9 | A | 0.0 | 0.0 | 0.0 | 0.0 | 0.1 | 0.0 |
| 544.6 | A | 1.7 | 0.5 | 0.7 | 0.0 | 0.0 | 0.0 |
| 560.5 | B | 0.0 | 0.0 | 0.0 | 0.5 | 0.0 | 0.0 |
| 671.8 | A | 0.1 | 0.7 | 1.6 | 0.0 | 10.0 | 0.0 |
| 672.9 | B | 0.0 | 0.0 | 0.0 | 0.2 | 0.0 | 0.0 |
| 751.1 | B | 0.0 | 0.0 | 0.0 | 0.0 | 0.0 | 0.1 |
| 761.0 | A | 1.1 | 0.2 | 0.1 | 0.0 | 0.2 | 0.0 |
| 793.8 | A | 1.2 | 2.0 | 0.6 | 0.0 | 0.0 | 0.0 |
| 807.6 | B | 0.0 | 0.0 | 0.0 | 0.0 | 0.0 | 1.5 |
| 819.1 | A | 0.4 | 1.1 | 0.8 | 0.0 | 0.0 | 0.0 |
| 826.4 | B | 0.0 | 0.0 | 0.0 | 0.0 | 0.0 | 4.4 |
| 836.5 | A | 3.8 | 2.5 | 8.9 | 0.0 | 1.2 | 0.0 |
| 839.2 | B | 0.0 | 0.0 | 0.0 | 0.0 | 0.0 | 2.2 |
| 907.4 | B | 0.0 | 0.0 | 0.0 | 0.4 | 0.0 | 4.4 |
| 908.0 | A | 8.7 | 0.5 | 3.3 | 0.0 | 1.7 | 0.0 |
| 911.3 | B | 0.0 | 0.0 | 0.0 | 0.4 | 0.0 | 0.4 |
| 915.0 | A | 1.2 | 7.8 | 0.0 | 0.0 | 1.0 | 0.0 |
| 924.3 | B | 0.0 | 0.0 | 0.0 | 0.4 | 0.0 | 17.6 |
| 926.1 | B | 0.0 | 0.0 | 0.0 | 0.2 | 0.0 | 2.6 |
| 926.4 | A | 0.1 | 0.4 | 0.4 | 0.0 | 0.2 | 0.0 |
| 932.1 | A | 8.7 | 15.5 | 2.7 | 0.0 | 0.1 | 0.0 |
| 936.8 | A | 14.8 | 14.8 | 6.0 | 0.0 | 1.4 | 0.0 |
| 942.5 | B | 0.0 | 0.0 | 0.0 | 0.0 | 0.0 | 0.2 |
| 944.8 | B | 0.0 | 0.0 | 0.0 | 0.1 | 0.0 | 1.0 |
| 948.7 | A | 100.0 | 66.2 | 22.1 | 0.0 | 2.5 | 0.0 |
| 965.1 | B | 0.0 | 0.0 | 0.0 | 0.1 | 0.0 | 0.0 |
| 982.2 | A | 59.0 | 20.0 | 18.4 | 0.0 | 5.6 | 0.0 |

The polar modes' values are for transverse waves, and a geometry that makes a longitudinal or an oblique wave would shift them.

The Raman tensors are static ones, which hold for a laser well below the crystal's electronic transitions. On its k-mesh, r²SCAN+rVV10 gives a gap of 2.00 eV and a smallest direct gap of 2.01 eV. The r²SCAN run for the field gives a gap of 2.01 eV on its own mesh. HSE06 gives 3.18 eV, on the mesh of its run in a field. The laser's 2.33 eV lies within the range of these gaps, so the light may be absorbed, and the scattering may be resonant or nearly so.

These gaps are only a guide to where absorption starts, since semilocal functionals tend to make gaps too small, a k-mesh can miss the band edges, and excitons are left out. The modes' frequencies and symmetries don't depend on the laser, but the strengths are those of scattering far from resonance, and a spectrum measured with this laser may have different ones.

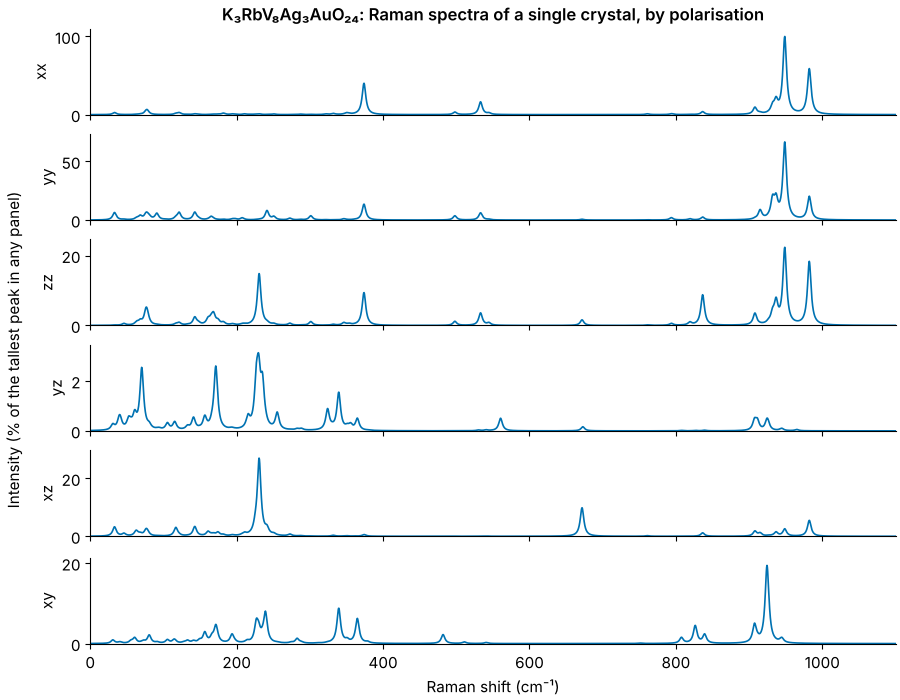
The Raman spectra of a single crystal of ordering F1-1 (C2) at 532 nm and 300 K, with resonance left out. Each panel's two letters are the Cartesian axes along which the incoming and the scattered light are polarised, and each has its own scale. Lines are drawn 6 cm⁻¹ wide.
